# Raman spectrum: Si4SnPbO12, polymorph F1

The nominal charges in Si4SnPbO12 are Si +4, Sn +4, Pb +4 and O -2.

The state of this polymorph that was run is F1-1.

## The Raman tensors

A vibration scatters light if it changes the polarisability. The modes are from r²SCAN+rVV10. Third-order perturbation theory in r²SCAN, in our DFT code, gives how a shift of each atom changes the cell's polarisability. It also gives an estimate of its own error.

It returned these slopes of the polarisability in Å², for a shift of each atom along each axis, and 0.0458 Å² as its estimate of any one's error. They were then made to sum to zero over the atoms, and averaged over the symmetry.

| Atom | Shift | xx | yy | zz | yz | xz | xy |
| --- | --- | --- | --- | --- | --- | --- | --- |
| O1 | x | 0.7288 | 0.8984 | 2.0570 | -1.7535 | 0.7570 | 0.7601 |
| O1 | y | 0.6490 | 2.1693 | 3.5628 | -1.2678 | -1.7535 | 0.9625 |
| O1 | z | 1.1793 | 0.0931 | 0.0927 | 2.1186 | 1.2232 | -0.9407 |
| O2 | x | 0.7288 | 0.8984 | 2.0570 | 1.7535 | 0.7570 | -0.7601 |
| O2 | y | -0.6490 | -2.1693 | -3.5628 | -1.2678 | 1.7535 | 0.9625 |
| O2 | z | 1.1793 | 0.0931 | 0.0927 | -2.1186 | 1.2232 | 0.9407 |
| O3 | x | -3.0286 | -0.2258 | -4.1140 | 0.0000 | -2.2802 | 0.0000 |
| O3 | y | 0.0000 | 0.0000 | 0.0000 | 1.7694 | 0.0000 | -0.3541 |
| O3 | z | -0.4500 | 1.7224 | 0.0927 | 0.0000 | -2.4463 | 0.0000 |
| O4 | x | -7.0597 | -5.2529 | -9.2675 | 0.0000 | -0.3610 | 0.0000 |
| O4 | y | 0.0000 | 0.0000 | 0.0000 | 1.6539 | 0.0000 | -1.0631 |
| O4 | z | -3.1163 | -3.9874 | -11.6219 | 0.0000 | -0.5937 | 0.0000 |
| O5 | x | 3.6496 | 2.5067 | 4.6338 | -0.8725 | 1.1501 | 0.8515 |
| O5 | y | 4.4800 | 6.1830 | 8.0259 | 0.1427 | -0.8725 | 0.4118 |
| O5 | z | -3.7696 | -3.3341 | -11.6219 | 0.5141 | 0.2968 | 0.3772 |
| O6 | x | 3.6496 | 2.5067 | 4.6338 | 0.8725 | 1.1501 | -0.8515 |
| O6 | y | -4.4800 | -6.1830 | -8.0259 | 0.1427 | 0.8725 | 0.4118 |
| O6 | z | -3.7696 | -3.3341 | -11.6219 | -0.5141 | 0.2968 | -0.3772 |
| O7 | x | -0.7288 | -0.8984 | -2.0570 | 1.7535 | -0.7570 | -0.7601 |
| O7 | y | -0.6490 | -2.1693 | -3.5628 | 1.2678 | 1.7535 | -0.9625 |
| O7 | z | -1.1793 | -0.0931 | -0.0927 | -2.1186 | -1.2232 | 0.9407 |
| O8 | x | -0.7288 | -0.8984 | -2.0570 | -1.7535 | -0.7570 | 0.7601 |
| O8 | y | 0.6490 | 2.1693 | 3.5628 | 1.2678 | -1.7535 | -0.9625 |
| O8 | z | -1.1793 | -0.0931 | -0.0927 | 2.1186 | -1.2232 | -0.9407 |
| O9 | x | 3.0286 | 0.2258 | 4.1140 | 0.0000 | 2.2802 | 0.0000 |
| O9 | y | 0.0000 | 0.0000 | 0.0000 | -1.7694 | 0.0000 | 0.3541 |
| O9 | z | 0.4500 | -1.7224 | -0.0927 | 0.0000 | 2.4463 | 0.0000 |
| O10 | x | 7.0597 | 5.2529 | 9.2675 | 0.0000 | 0.3610 | 0.0000 |
| O10 | y | 0.0000 | 0.0000 | 0.0000 | -1.6539 | 0.0000 | 1.0631 |
| O10 | z | 3.1163 | 3.9874 | 11.6219 | 0.0000 | 0.5937 | 0.0000 |
| O11 | x | -3.6496 | -2.5067 | -4.6338 | 0.8725 | -1.1501 | -0.8515 |
| O11 | y | -4.4800 | -6.1830 | -8.0259 | -0.1427 | 0.8725 | -0.4118 |
| O11 | z | 3.7696 | 3.3341 | 11.6219 | -0.5141 | -0.2968 | -0.3772 |
| O12 | x | -3.6496 | -2.5067 | -4.6338 | -0.8725 | -1.1501 | 0.8515 |
| O12 | y | 4.4800 | 6.1830 | 8.0259 | -0.1427 | -0.8725 | -0.4118 |
| O12 | z | 3.7696 | 3.3341 | 11.6219 | 0.5141 | -0.2968 | 0.3772 |
| Si1 | x | -0.0095 | 0.0095 | 0.0000 | -7.5800 | -0.1018 | 3.5704 |
| Si1 | y | 3.5704 | -3.5704 | 0.0000 | -0.1018 | 7.5800 | 0.0095 |
| Si1 | z | -1.9088 | -1.9088 | -9.7466 | 0.0000 | 0.0000 | 0.0000 |
| Si2 | x | 0.0095 | -0.0095 | 0.0000 | 7.5800 | 0.1018 | -3.5704 |
| Si2 | y | -3.5704 | 3.5704 | 0.0000 | 0.1018 | -7.5800 | -0.0095 |
| Si2 | z | 1.9088 | 1.9088 | 9.7466 | 0.0000 | 0.0000 | 0.0000 |
| Si3 | x | -0.0095 | 0.0095 | 0.0000 | 7.5800 | -0.1018 | -3.5704 |
| Si3 | y | -3.5704 | 3.5704 | 0.0000 | -0.1018 | -7.5800 | 0.0095 |
| Si3 | z | -1.9088 | -1.9088 | -9.7466 | 0.0000 | 0.0000 | 0.0000 |
| Si4 | x | 0.0095 | -0.0095 | 0.0000 | -7.5800 | 0.1018 | 3.5704 |
| Si4 | y | 3.5704 | -3.5704 | 0.0000 | 0.1018 | 7.5800 | -0.0095 |
| Si4 | z | 1.9088 | 1.9088 | 9.7466 | 0.0000 | 0.0000 | 0.0000 |
| Sn1 | x | 0.0000 | 0.0000 | 0.0000 | 0.0000 | 0.0000 | 0.0000 |
| Sn1 | y | 0.0000 | 0.0000 | 0.0000 | 0.0000 | 0.0000 | 0.0000 |
| Sn1 | z | 0.0000 | 0.0000 | 0.0000 | 0.0000 | 0.0000 | 0.0000 |
| Pb1 | x | 0.0000 | 0.0000 | 0.0000 | 0.0000 | 0.0000 | 0.0000 |
| Pb1 | y | 0.0000 | 0.0000 | 0.0000 | 0.0000 | 0.0000 | 0.0000 |
| Pb1 | z | 0.0000 | 0.0000 | 0.0000 | 0.0000 | 0.0000 | 0.0000 |

Summing over the atoms with a mode's eigenvector, over the roots of the masses, gives its Raman tensor, in Å²/√amu. A degenerate mode has one for each partner.

| cm⁻¹ | Symmetry | xx | yy | zz | yz | xz | xy |
| --- | --- | --- | --- | --- | --- | --- | --- |
| 185.3 | Eg | -0.200 | 0.200 | 0.000 | 0.019 | -0.352 | -0.011 |
| 185.3 | Eg | -0.011 | 0.011 | 0.000 | -0.352 | -0.019 | 0.200 |
| 262.4 | A1g | 0.364 | 0.364 | 1.067 | 0.000 | 0.000 | 0.000 |
| 364.5 | Eg | -0.097 | 0.097 | 0.000 | -0.417 | 0.413 | -0.098 |
| 364.5 | Eg | 0.098 | -0.098 | 0.000 | -0.413 | -0.417 | -0.097 |
| 462.0 | Eg | 0.322 | -0.322 | 0.000 | -0.192 | 0.426 | 0.145 |
| 462.0 | Eg | 0.145 | -0.145 | 0.000 | 0.426 | 0.192 | -0.322 |
| 467.7 | A1g | 2.562 | 2.562 | 2.298 | 0.000 | 0.000 | 0.000 |
| 516.6 | A1g | -1.314 | -1.314 | -1.564 | 0.000 | 0.000 | 0.000 |
| 556.7 | Eg | 0.164 | -0.164 | 0.000 | -0.143 | 0.221 | 0.106 |
| 556.7 | Eg | 0.106 | -0.106 | 0.000 | 0.221 | 0.143 | -0.164 |
| 584.4 | Eg | -0.436 | 0.436 | 0.000 | 0.002 | -1.014 | -0.001 |
| 584.4 | Eg | -0.001 | 0.001 | 0.000 | -1.014 | -0.002 | 0.436 |
| 609.7 | Eg | -1.452 | 1.452 | 0.000 | 0.099 | -2.919 | -0.049 |
| 609.7 | Eg | -0.049 | 0.049 | 0.000 | -2.919 | -0.099 | 1.452 |
| 667.4 | Eg | -0.142 | 0.142 | 0.000 | 0.109 | 0.196 | 0.079 |
| 667.4 | Eg | 0.079 | -0.079 | 0.000 | 0.196 | -0.109 | 0.142 |
| 805.7 | A1g | -2.976 | -2.976 | -7.855 | 0.000 | 0.000 | 0.000 |
| 808.1 | Eg | 0.503 | -0.503 | 0.000 | 0.324 | 1.001 | -0.163 |
| 808.1 | Eg | -0.163 | 0.163 | 0.000 | 1.001 | -0.324 | -0.503 |
| 925.3 | A1g | -1.825 | -1.825 | -5.673 | 0.000 | 0.000 | 0.000 |

## The lines of a powder

A powder sees only a tensor's mean a and its anisotropy γ, summed in squares over any partners. The activity, here for each primitive cell, is 45a² + 7γ², and the depolarisation ratio is 3γ²/(45a² + 4γ²), which is 0.75 unless the mode keeps the whole symmetry. For the strongest line, at 806 cm⁻¹ (A1g), a² = 21.1833 and γ² = 23.7973 Å⁴/amu, so 45a² + 7γ² = 1119.83. A line's area is the activity times (ν₀ − ν)⁴ (n + 1)/ν, where ν₀ is the laser's 18,797 cm⁻¹ and n is the mode's occupation, here 0.021 at 300 K. As the share of the light that is sent straight back, this line's is 517 × 10⁻⁹ per cm and steradian.

| cm⁻¹ | Symmetry | a² | γ² | Activity (Å⁴/amu) | Depolarisation | Area (strongest = 100) | Kinetic energy and motion |
| --- | --- | --- | --- | --- | --- | --- | --- |
| 185.3 | Eg | 0 | 0.987 | 6.91 | 0.75 | 5.1 | O 62%, Si 38% |
| 262.4 | A1g | 0.358 | 0.494 | 19.6 | 0.08 | 8.3 | O 65%, Si 35% |
| 364.5 | Eg | 0 | 2.18 | 15.3 | 0.75 | 3.9 | O 97% |
| 462.0 | Eg | 0 | 2.06 | 14.4 | 0.75 | 2.7 | O 86% |
| 467.7 | A1g | 6.12 | 0.0693 | 276 | 0.00 | 50.1 | O 89% |
| 516.6 | A1g | 1.95 | 0.0626 | 88.3 | 0.00 | 14.0 | O 98% |
| 556.7 | Eg | 0 | 0.642 | 4.50 | 0.75 | 0.6 | O 94%; stretches Si–O |
| 584.4 | Eg | 0 | 7.31 | 51.2 | 0.75 | 6.9 | O 74%, Si 26%; stretches Si–O |
| 609.7 | Eg | 0 | 63.9 | 447 | 0.75 | 57.0 | Si 88% |
| 667.4 | Eg | 0 | 0.461 | 3.23 | 0.75 | 0.4 | O 77%, Si 23%; stretches Si–O |
| 805.7 | A1g | 21.2 | 23.8 | 1120 | 0.07 | 100.0 | O 99% |
| 808.1 | Eg | 0 | 8.32 | 58.2 | 0.75 | 5.2 | O 98%; stretches Si–O |
| 925.3 | A1g | 9.66 | 14.8 | 538 | 0.09 | 40.4 | Si 52%, O 48%; stretches Si–O |

The Raman tensors are static ones, which hold for a laser well below the crystal's electronic transitions. On its k-mesh, r²SCAN+rVV10 gives a gap of 2.31 eV and a smallest direct gap of 2.46 eV. The r²SCAN run for the field gives a gap of 2.33 eV on its own mesh. HSE06 gives 3.43 eV, on the mesh of its run in a field. The laser's 2.33 eV lies within the range of these gaps, so the light may be absorbed, and the scattering may be resonant or nearly so.

These gaps are only a guide to where absorption starts, since semilocal functionals tend to make gaps too small, a k-mesh can miss the band edges, and excitons are left out. The modes' frequencies and symmetries don't depend on the laser, but the strengths are those of scattering far from resonance, and a spectrum measured with this laser may have different ones.

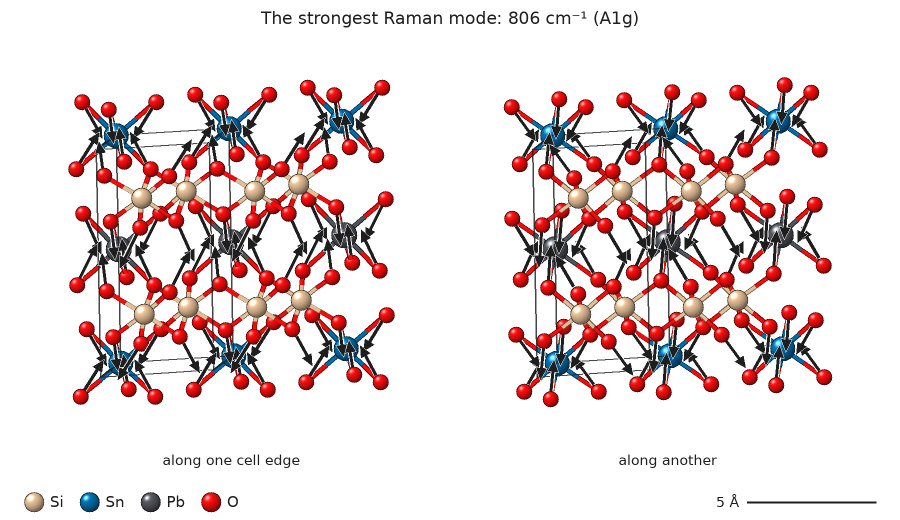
The strongest Raman mode of polymorph F1 of Si4SnPbO12, at 806 cm⁻¹ (A1g). Its kinetic energy and motion: O 99%. The arrows give the atoms' displacements, much enlarged and seen along two edges of the cell. Those under 15% of the largest are left out.

With each line a Lorentzian of 6 cm⁻¹, an assumed width, the spectrum's peaks are as follows, in % of the tallest.

| cm⁻¹ | Height |
| --- | --- |
| 185 | 5.0 |
| 262 | 8.0 |
| 364 | 3.9 |
| 468 | 49.2 |
| 516 | 13.8 |
| 557 | 1.0 |
| 584 | 7.5 |
| 610 | 55.4 |
| 667 | 0.6 |
| 806 | 100.0 |
| 925 | 39.2 |

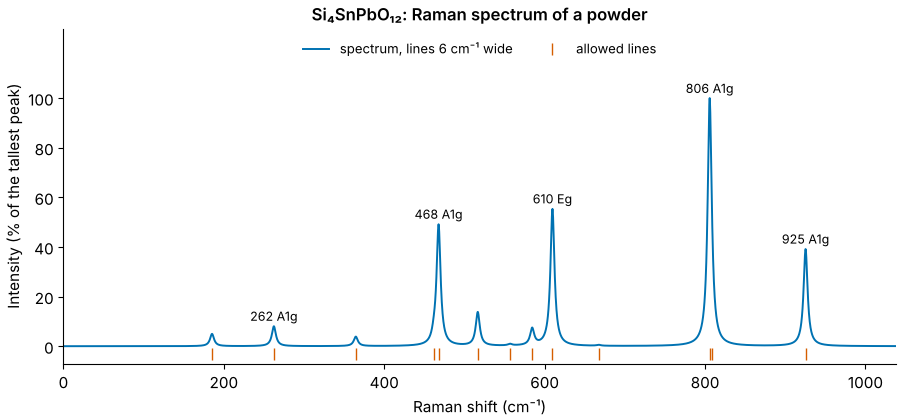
The Stokes Raman spectrum of a powder of polymorph F1 of Si4SnPbO12, for a laser at 532 nm and 300 K, with resonance left out, with an assumed width of 6 cm⁻¹. The ticks mark every real line that symmetry allows.

## Error bars

The program's estimate of 0.0458 Å² is 0% of the largest slope, 11.6 Å². An area goes as a slope's square, so the strongest lines' areas are within about 1%, and weak lines' less well.

The error bars are numerical, and rounded up. They leave out the functional's own error, which is usually the larger, and all effects of temperature.

```
Our DFT code, r²SCAN, the Raman tensors by third-order perturbation theory: 18 atoms (P-31m at rest), 6×6×3 k-points, 500 eV, 5 s on one NVIDIA H100 GPU
```

## Limits

The polarisability is the static one. Widths are assumed, and overtones and longitudinal lines are left out.
